# The search for the structures of MgHg2B12O21

The nominal charges in MgHg2B12O21 are Mg +2, Hg +2, B +3 and O -2. A search relaxed 28617 starts, in cells of up to 36 atoms, and found 3220 distinct states, numbered from the lowest. These energies come from a learned interatomic potential, not from DFT, and are for static structures at zero pressure. They are in meV per atom above the lowest state. A structure is given by its space group, its conventional cell in Å and degrees, and one atom of each site, with its Wyckoff position and fractional coordinates. Wave vectors and meshes refer to the primitive cell that was calculated, which isn't always the one printed. An atom's neighbours are those within 1.2 times the distance of its nearest, with each distance scaled by the two atoms' covalent radii, and any within the sum of those radii.

## The course of the search

Of the states, 4 lie within 5 meV/atom of the lowest, 15 within 10, 149 within 25, 777 within 50 and 1856 within 100. After the first search, 3 more lineages each began from starts of their own, and then all were merged. Before the merger the first search ended at +1.4 meV/atom, and the others at +1.4, 0.0 and +1.4. No start reached the lowest state directly: it came from changing or reordering another, so a lower state may well exist. Within 50 meV/atom of it, starts reached 777 states, 449 of them only once and 83 twice. By the Chao1 estimate about 1197 more in that range were missed.

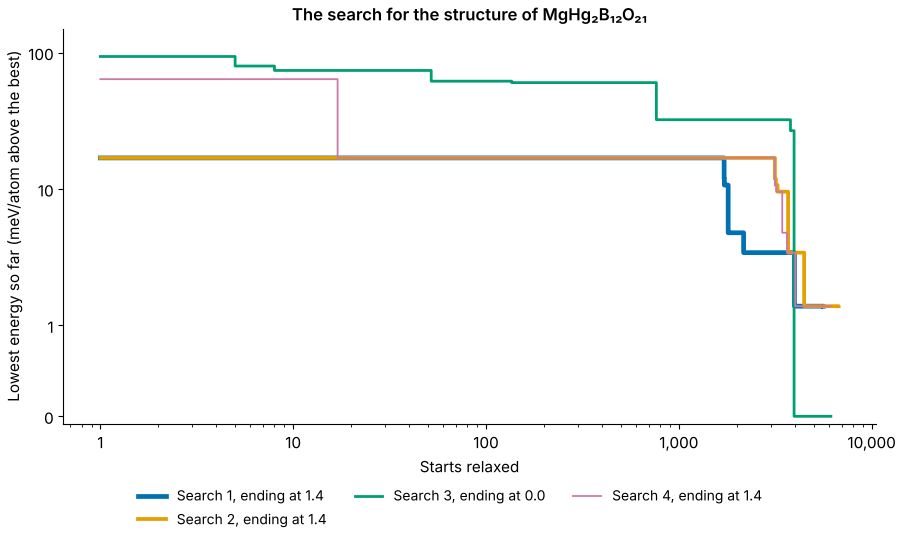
The lowest energy against the number of starts in 4 independent searches, which ended at 1.4, 1.4, 0.0 and 1.4 meV/atom above the lowest state. They were then merged, and 3,960 more starts, not shown, found nothing lower. The energy axis is linear up to 1 meV/atom and logarithmic above.

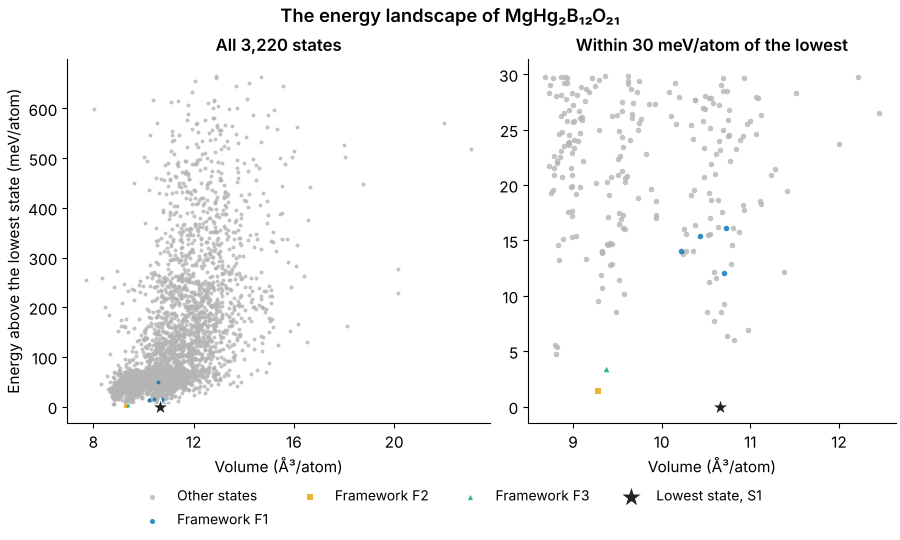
The energy and volume of the 3,220 states that the search relaxed fully, of which 231 lie within 30 meV/atom of the lowest. The lowest, S1, has space group P1 and 10.65 Å³/atom. Only the lower starts were followed to the end, so high states are under-counted. A framework's colour marks any state that loosely matches its geometry, in a cell of any size.

## The low-lying structures

S1, with 36 atoms in the cell that was calculated:
P1; a 5.728, b 8.179, c 9.254, α 115.1, β 94.7, γ 98.2
Mg 0.618 0.367 0.334
Hg 0.602 0.052 0.842
Hg 0.182 0.587 0.550
B 0.247 0.989 0.097
B 0.751 0.733 0.658
B 0.562 0.013 0.291
B 0.028 0.975 0.635
B 0.011 0.668 0.017
B 0.094 0.271 0.209
B 0.664 0.444 0.858
B 0.836 0.463 0.123
B 0.885 0.171 0.524
B 0.302 0.864 0.418
B 0.585 0.709 0.269
B 0.262 0.275 0.696
O 0.938 0.887 0.730
O 0.481 0.071 0.167
O 0.271 0.362 0.335
O 0.532 0.769 0.710
O 0.088 0.308 0.605
O 0.430 0.726 0.377
O 0.472 0.400 0.745
O 0.651 0.541 0.210
O 0.188 0.803 0.027
O 0.083 0.093 0.092
O 0.654 0.844 0.226
O 0.225 0.133 0.735
O 0.833 0.039 0.573
O 0.359 0.005 0.379
O 0.030 0.591 0.120
O 0.705 0.341 0.942
O 0.823 0.599 0.891
O 0.894 0.343 0.190
O 0.749 0.176 0.400
O 0.124 0.845 0.502
O 0.782 0.570 0.547
Mg has 6 O at 1.99–2.22 Å; Hg has 2 or 5 O at 2.07–2.53 Å (uncounted ones from 2.55); B has 3 or 4 O at 1.34–1.59 Å.
Volume 10.65 Å³/atom. Energy 0.0 meV/atom.
By those neighbours, no two Mg share an anion; the Hg polyhedra share corners with one another and form isolated groups; the B polyhedra share corners with one another and form a three-dimensional network. All the bonds between cations and anions together form a three-dimensional network.

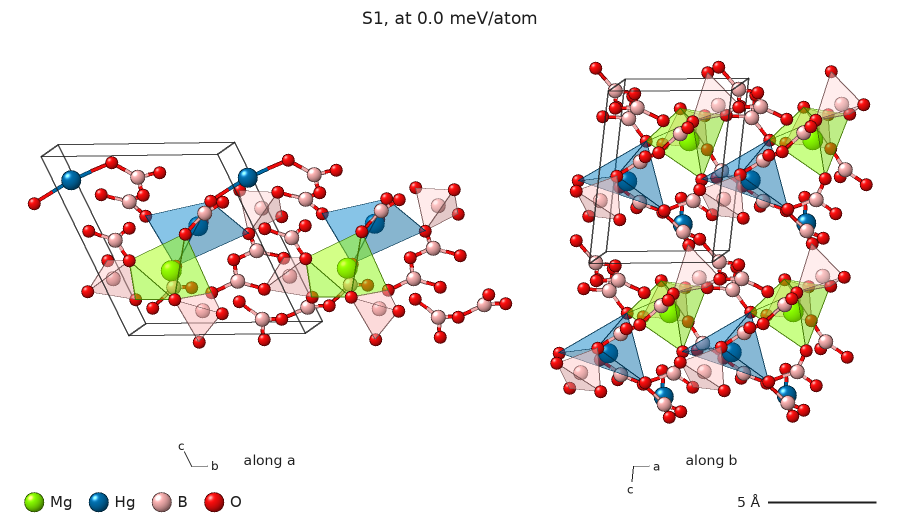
S1, at 0.0 meV/atom, seen along a (left) and along b (right), with its conventional cell outlined. Polyhedra are drawn round Mg, Hg and B where four to nine neighbours enclose it.

S2, with 36 atoms in the cell that was calculated:
R32; a 7.591, b 7.591, c 20.093, α 90.0, β 90.0, γ 120.0
Mg 3a 0.000 0.000 0.000
Hg 6c 0.333 0.667 0.005
B 18f 0.983 0.319 0.232
B 18f 0.330 0.331 0.079
O 18f 0.410 0.207 0.274
O 18f 0.131 0.258 0.259
O 18f 0.205 0.409 0.088
O 9e 0.925 0.258 0.167
Mg has 6 O at 2.07 Å; Hg has 6 O at 2.33–2.38 Å; B has 3 or 4 O at 1.36–1.51 Å.
Volume 9.29 Å³/atom. Energy +1.4 meV/atom.
By those neighbours, no two Mg share an anion; no two Hg share an anion; the B polyhedra share corners with one another and form sheets. All the bonds between cations and anions together form a three-dimensional network.

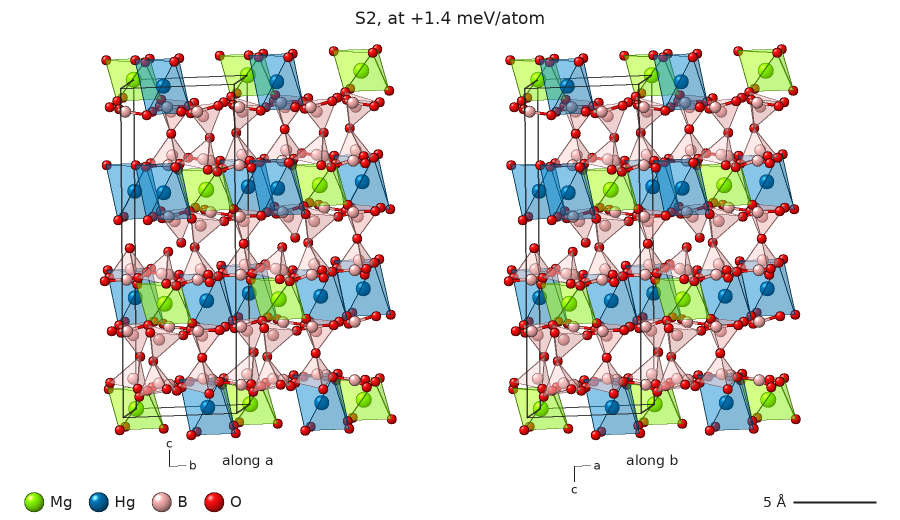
S2, at +1.4 meV/atom, seen along a (left) and along b (right), with its conventional cell outlined. Polyhedra are drawn round Mg, Hg and B where four to nine neighbours enclose it.

S3, with 36 atoms in the cell that was calculated:
P1; a 7.179, b 7.588, c 7.619, α 60.2, β 79.6, γ 69.4
Mg 0.000 0.334 0.332
Hg 0.992 0.034 0.982
Hg 0.007 0.656 0.668
B 0.742 0.419 0.660
B 0.259 0.252 0.004
B 0.301 0.226 0.658
B 0.697 0.446 0.005
B 0.795 0.735 0.998
B 0.223 0.592 0.333
B 0.309 0.573 0.009
B 0.700 0.767 0.324
B 0.762 0.081 0.332
B 0.218 0.930 0.667
B 0.299 0.904 0.327
B 0.692 0.099 0.653
O 0.719 0.222 0.740
O 0.755 0.491 0.790
O 0.749 0.211 0.127
O 0.237 0.462 0.539
O 0.250 0.176 0.875
O 0.284 0.446 0.924
O 0.504 0.555 0.033
O 0.835 0.518 0.068
O 0.802 0.808 0.126
O 0.787 0.529 0.459
O 0.204 0.803 0.870
O 0.202 0.516 0.210
O 0.195 0.803 0.265
O 0.499 0.835 0.292
O 0.765 0.876 0.409
O 0.805 0.146 0.456
O 0.792 0.865 0.793
O 0.207 0.143 0.205
O 0.244 0.846 0.541
O 0.166 0.149 0.598
O 0.495 0.126 0.621
Mg has 6 O at 2.08–2.18 Å; Hg has 6 O at 2.23–2.53 Å; B has 3 or 4 O at 1.35–1.52 Å.
Volume 9.37 Å³/atom. Energy +3.4 meV/atom.
By those neighbours, no two Mg share an anion; no two Hg share an anion; the B polyhedra share corners with one another and form sheets. All the bonds between cations and anions together form a three-dimensional network.

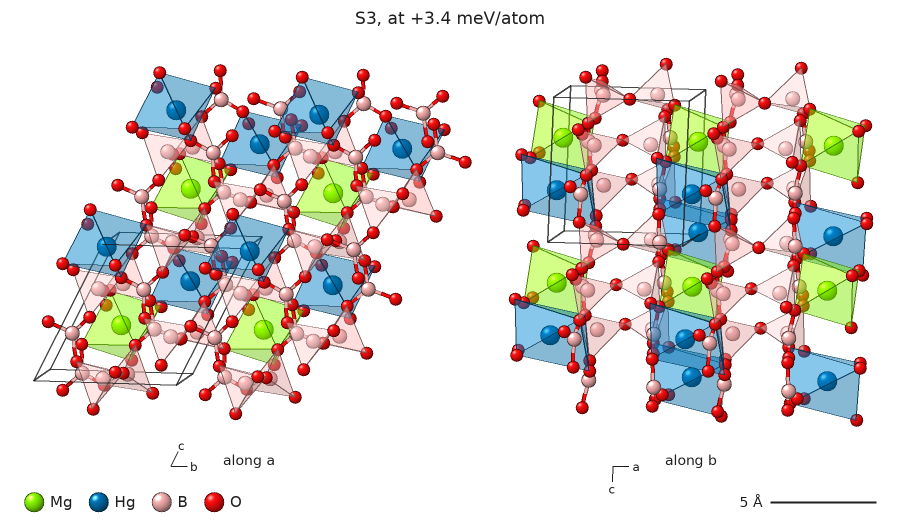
S3, at +3.4 meV/atom, seen along a (left) and along b (right), with its conventional cell outlined. Polyhedra are drawn round Mg, Hg and B where four to nine neighbours enclose it.

S4, with 36 atoms in the cell that was calculated:
P1; a 6.791, b 7.324, c 7.532, α 61.0, β 84.5, γ 75.5
Mg 0.991 0.019 0.960
Hg 0.986 0.654 0.666
Hg 0.025 0.358 0.337
B 0.725 0.074 0.685
B 0.348 0.613 0.993
B 0.256 0.951 0.658
B 0.735 0.699 0.015
B 0.734 0.409 0.015
B 0.245 0.934 0.317
B 0.280 0.276 0.995
B 0.706 0.063 0.350
B 0.642 0.730 0.346
B 0.332 0.279 0.660
B 0.263 0.648 0.318
B 0.715 0.367 0.687
O 0.725 0.980 0.558
O 0.893 0.533 0.981
O 0.756 0.912 0.895
O 0.553 0.265 0.660
O 0.306 0.143 0.577
O 0.227 0.834 0.863
O 0.287 0.546 0.198
O 0.758 0.301 0.898
O 0.673 0.942 0.273
O 0.742 0.261 0.230
O 0.569 0.614 0.965
O 0.322 0.470 0.919
O 0.248 0.155 0.199
O 0.205 0.886 0.529
O 0.752 0.634 0.226
O 0.878 0.204 0.649
O 0.704 0.586 0.559
O 0.420 0.766 0.312
O 0.102 0.855 0.250
O 0.219 0.498 0.526
O 0.245 0.204 0.865
Mg has 6 O at 2.03–2.30 Å; Hg has 5 or 7 O at 2.18–2.52 Å; B has 3 or 4 O at 1.34–1.56 Å.
Volume 8.81 Å³/atom. Energy +4.8 meV/atom.
By those neighbours, no two Mg share an anion; the Hg polyhedra share corners with one another and form isolated groups; the B polyhedra share corners and edges with one another and form sheets. All the bonds between cations and anions together form a three-dimensional network.

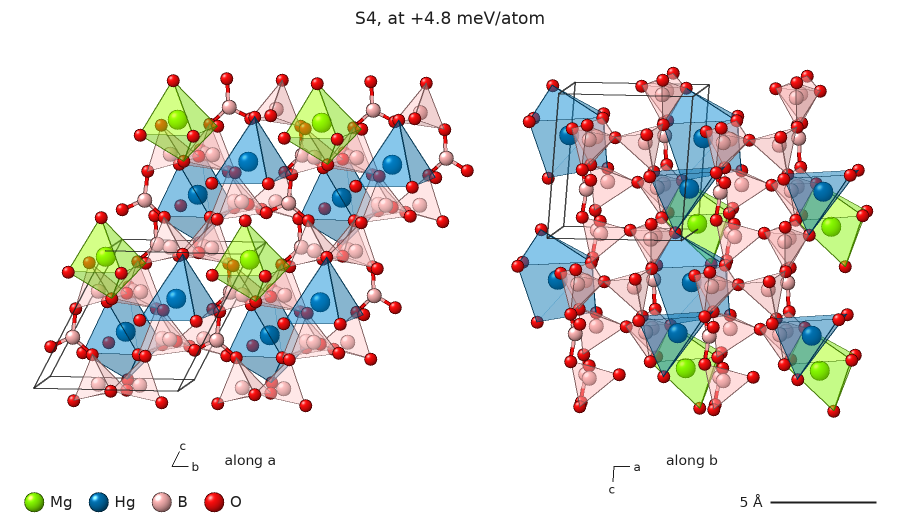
S4, at +4.8 meV/atom, seen along a (left) and along b (right), with its conventional cell outlined. Polyhedra are drawn round Mg, Hg and B where four to nine neighbours enclose it.

S5, with 36 atoms in the cell that was calculated:
P1; a 6.800, b 7.316, c 7.530, α 61.2, β 85.0, γ 75.5
Mg 0.466 0.468 0.048
Hg 0.463 0.166 0.668
Hg 0.518 0.848 0.347
B 0.144 0.227 0.338
B 0.842 0.773 0.662
B 0.760 0.139 0.319
B 0.225 0.859 0.682
B 0.220 0.908 0.009
B 0.744 0.427 0.323
B 0.752 0.781 0.992
B 0.211 0.564 0.339
B 0.230 0.574 0.682
B 0.832 0.102 0.999
B 0.785 0.434 0.659
B 0.215 0.202 0.006
O 0.216 0.961 0.800
O 0.253 0.008 0.472
O 0.376 0.000 0.044
O 0.778 0.918 0.450
O 0.593 0.294 0.363
O 0.918 0.243 0.341
O 0.727 0.866 0.786
O 0.381 0.649 0.746
O 0.242 0.680 0.134
O 0.060 0.741 0.700
O 0.696 0.590 0.111
O 0.809 0.883 0.079
O 0.053 0.072 0.041
O 0.744 0.518 0.452
O 0.224 0.292 0.134
O 0.232 0.353 0.796
O 0.167 0.370 0.414
O 0.772 0.228 0.785
O 0.815 0.561 0.731
O 0.255 0.633 0.466
O 0.709 0.201 0.112
Mg has 6 O at 2.05–2.21 Å; Hg has 5 or 7 O at 2.19–2.57 Å; B has 3 or 4 O at 1.34–1.55 Å.
Volume 8.82 Å³/atom. Energy +5.4 meV/atom.
By those neighbours, no two Mg share an anion; the Hg polyhedra share corners with one another and form isolated groups; the B polyhedra share corners and edges with one another and form sheets. All the bonds between cations and anions together form a three-dimensional network.

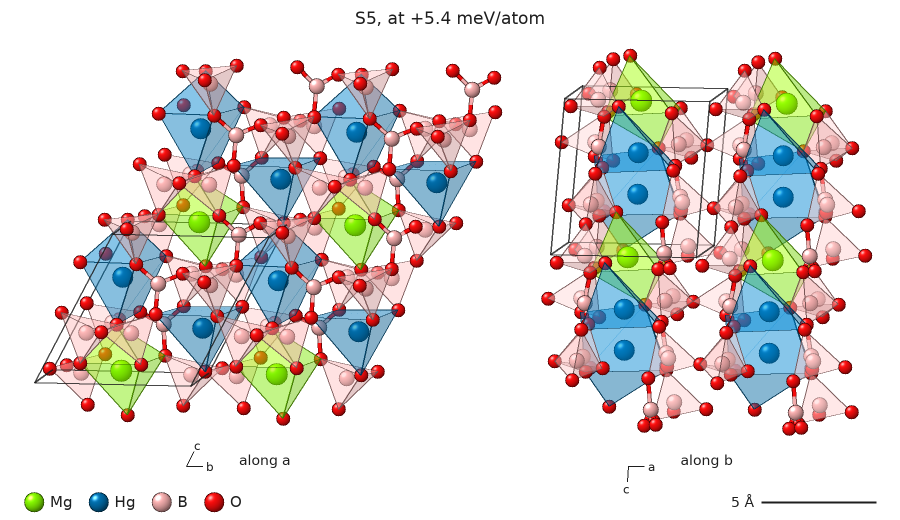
S5, at +5.4 meV/atom, seen along a (left) and along b (right), with its conventional cell outlined. Polyhedra are drawn round Mg, Hg and B where four to nine neighbours enclose it.

S6, with 36 atoms in the cell that was calculated:
P1; a 6.741, b 7.350, c 7.545, α 60.9, β 83.3, γ 75.6
Mg 0.518 0.174 0.660
Hg 0.487 0.815 0.318
Hg 0.532 0.500 0.002
B 0.847 0.432 0.342
B 0.165 0.561 0.648
B 0.243 0.522 0.325
B 0.780 0.457 0.673
B 0.785 0.081 0.999
B 0.243 0.240 0.326
B 0.241 0.220 0.986
B 0.784 0.097 0.341
B 0.779 0.748 0.673
B 0.181 0.890 0.984
B 0.229 0.892 0.652
B 0.788 0.797 0.997
O 0.784 0.301 0.885
O 0.756 0.372 0.545
O 0.633 0.003 0.941
O 0.246 0.618 0.447
O 0.398 0.316 0.381
O 0.074 0.405 0.349
O 0.267 0.337 0.780
O 0.755 0.976 0.547
O 0.753 0.021 0.216
O 0.617 0.654 0.649
O 0.275 0.295 0.111
O 0.211 0.019 0.072
O 0.958 0.917 0.973
O 0.235 0.021 0.445
O 0.755 0.653 0.208
O 0.790 0.696 0.880
O 0.818 0.295 0.263
O 0.275 0.961 0.779
O 0.194 0.696 0.727
O 0.941 0.589 0.630
O 0.280 0.668 0.115
Mg has 6 O at 2.00–2.35 Å; Hg has 6 O at 2.19–2.53 Å; B has 3 or 4 O at 1.34–1.56 Å.
Volume 8.79 Å³/atom. Energy +5.6 meV/atom.
By those neighbours, no two Mg share an anion; the Hg polyhedra share corners with one another and form isolated groups; the B polyhedra share corners and edges with one another and form sheets. All the bonds between cations and anions together form a three-dimensional network.

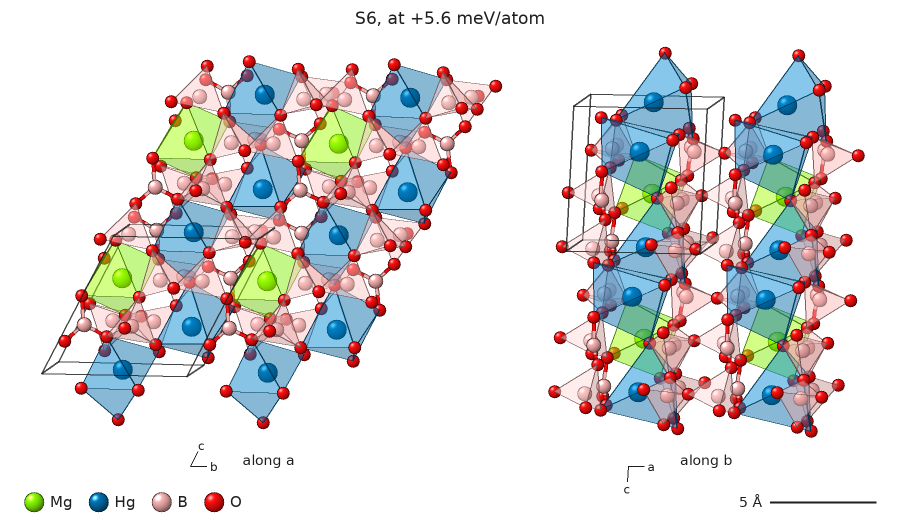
S6, at +5.6 meV/atom, seen along a (left) and along b (right), with its conventional cell outlined. Polyhedra are drawn round Mg, Hg and B where four to nine neighbours enclose it.

S7, with 36 atoms in the cell that was calculated:
P1; a 5.553, b 8.072, c 9.221, α 72.7, β 82.3, γ 82.5
Mg 0.729 0.982 0.672
Hg 0.515 0.770 0.164
Hg 0.194 0.972 0.463
B 0.320 0.112 0.890
B 0.735 0.915 0.349
B 0.568 0.317 0.679
B 0.009 0.653 0.357
B 0.019 0.349 0.975
B 0.080 0.897 0.865
B 0.639 0.396 0.116
B 0.831 0.649 0.917
B 0.886 0.363 0.459
B 0.300 0.576 0.571
B 0.602 0.599 0.721
B 0.253 0.405 0.288
O 0.909 0.823 0.273
O 0.513 0.140 0.782
O 0.073 0.963 0.713
O 0.500 0.936 0.302
O 0.094 0.292 0.385
O 0.429 0.679 0.624
O 0.457 0.329 0.224
O 0.702 0.712 0.778
O 0.218 0.240 0.950
O 0.244 0.946 0.944
O 0.661 0.424 0.758
O 0.203 0.580 0.258
O 0.817 0.536 0.410
O 0.355 0.402 0.601
O 0.028 0.520 0.905
O 0.641 0.573 0.048
O 0.827 0.285 0.080
O 0.906 0.793 0.954
O 0.759 0.256 0.575
O 0.123 0.671 0.485
O 0.779 0.977 0.461
Mg has 5 O at 1.94–2.14 Å; Hg has 3 or 5 O at 2.08–2.48 Å; B has 3 or 4 O at 1.34–1.53 Å.
Volume 10.81 Å³/atom. Energy +6.0 meV/atom.
By those neighbours, no two Mg share an anion; the Hg polyhedra share corners with one another and form isolated groups; the B polyhedra share corners with one another and form a three-dimensional network. All the bonds between cations and anions together form a three-dimensional network.

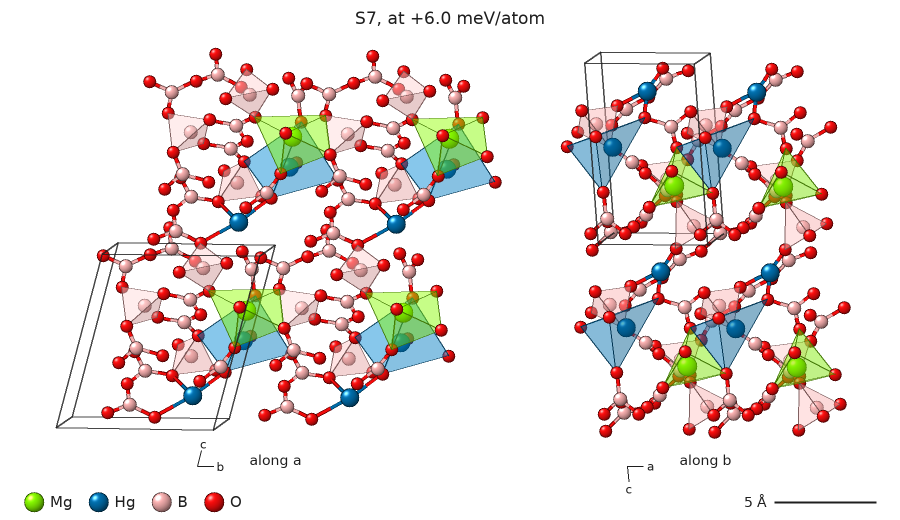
S7, at +6.0 meV/atom, seen along a (left) and along b (right), with its conventional cell outlined. Polyhedra are drawn round Mg, Hg and B where four to nine neighbours enclose it.

S8, with 36 atoms in the cell that was calculated:
P1; a 5.629, b 8.164, c 9.004, α 71.5, β 82.5, γ 81.5
Mg 0.728 0.986 0.662
Hg 0.525 0.762 0.154
Hg 0.186 0.984 0.440
B 0.316 0.088 0.870
B 0.728 0.923 0.333
B 0.564 0.323 0.674
B 0.011 0.663 0.351
B 0.991 0.313 0.962
B 0.115 0.869 0.847
B 0.637 0.389 0.114
B 0.866 0.624 0.911
B 0.883 0.373 0.453
B 0.299 0.587 0.569
B 0.611 0.597 0.718
B 0.247 0.413 0.280
O 0.906 0.830 0.259
O 0.515 0.145 0.778
O 0.067 0.962 0.699
O 0.496 0.937 0.285
O 0.084 0.303 0.375
O 0.428 0.683 0.626
O 0.445 0.334 0.217
O 0.729 0.701 0.771
O 0.134 0.176 0.932
O 0.309 0.908 0.910
O 0.660 0.421 0.757
O 0.204 0.587 0.255
O 0.825 0.547 0.413
O 0.354 0.414 0.594
O 0.037 0.479 0.898
O 0.673 0.562 0.049
O 0.801 0.266 0.076
O 0.975 0.751 0.946
O 0.751 0.263 0.565
O 0.124 0.687 0.479
O 0.770 0.988 0.445
Mg has 5 O at 1.94–2.21 Å; Hg has 3 or 5 O at 2.10–2.47 Å (uncounted ones from 2.52); B has 3 or 4 O at 1.33–1.55 Å.
Volume 10.74 Å³/atom. Energy +6.4 meV/atom.
By those neighbours, no two Mg share an anion; the Hg polyhedra share corners with one another and form isolated groups; the B polyhedra share corners with one another and form a three-dimensional network. All the bonds between cations and anions together form a three-dimensional network.

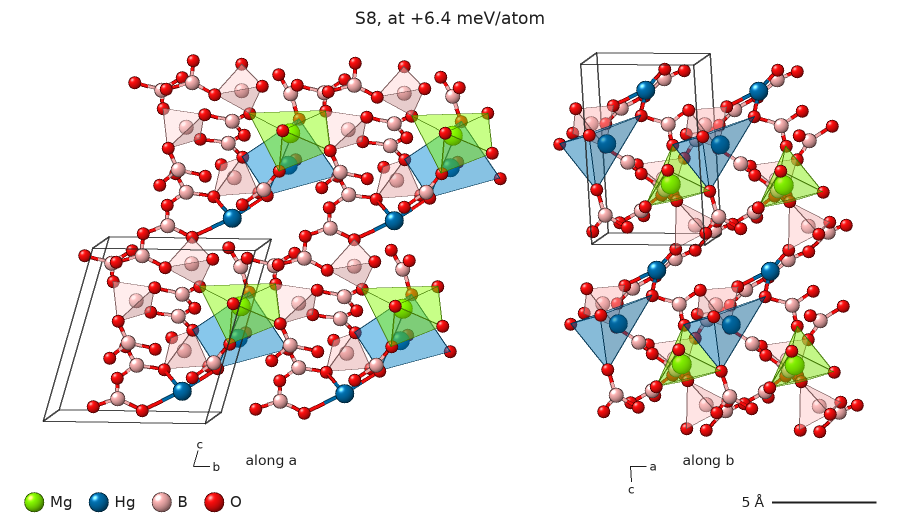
S8, at +6.4 meV/atom, seen along a (left) and along b (right), with its conventional cell outlined. Polyhedra are drawn round Mg, Hg and B where four to nine neighbours enclose it.

S9, with 36 atoms in the cell that was calculated:
P1; a 5.898, b 8.072, c 9.027, α 70.5, β 79.2, γ 79.9
Mg 0.723 0.987 0.661
Hg 0.554 0.758 0.156
Hg 0.265 0.998 0.466
B 0.297 0.078 0.865
B 0.715 0.929 0.335
B 0.553 0.323 0.686
B 0.027 0.679 0.373
B 0.973 0.301 0.963
B 0.103 0.864 0.835
B 0.630 0.384 0.122
B 0.858 0.618 0.906
B 0.891 0.382 0.474
B 0.301 0.596 0.583
B 0.597 0.596 0.731
B 0.245 0.422 0.293
O 0.919 0.845 0.280
O 0.499 0.141 0.785
O 0.046 0.962 0.690
O 0.514 0.943 0.264
O 0.086 0.311 0.389
O 0.417 0.685 0.648
O 0.437 0.336 0.227
O 0.722 0.699 0.773
O 0.106 0.160 0.929
O 0.294 0.900 0.885
O 0.633 0.416 0.775
O 0.210 0.598 0.269
O 0.851 0.558 0.450
O 0.359 0.422 0.602
O 0.018 0.468 0.891
O 0.671 0.559 0.054
O 0.790 0.257 0.085
O 0.967 0.744 0.939
O 0.746 0.269 0.574
O 0.144 0.707 0.491
O 0.671 0.993 0.458
Mg has 5 O at 1.90–2.21 Å; Hg has 2 or 5 O at 2.00–2.50 Å (uncounted ones from 2.47); B has 3 or 4 O at 1.34–1.56 Å.
Volume 10.97 Å³/atom. Energy +7.0 meV/atom.
By those neighbours, no two Mg share an anion; the Hg polyhedra share corners with one another and form isolated groups; the B polyhedra share corners with one another and form a three-dimensional network. All the bonds between cations and anions together form a three-dimensional network.

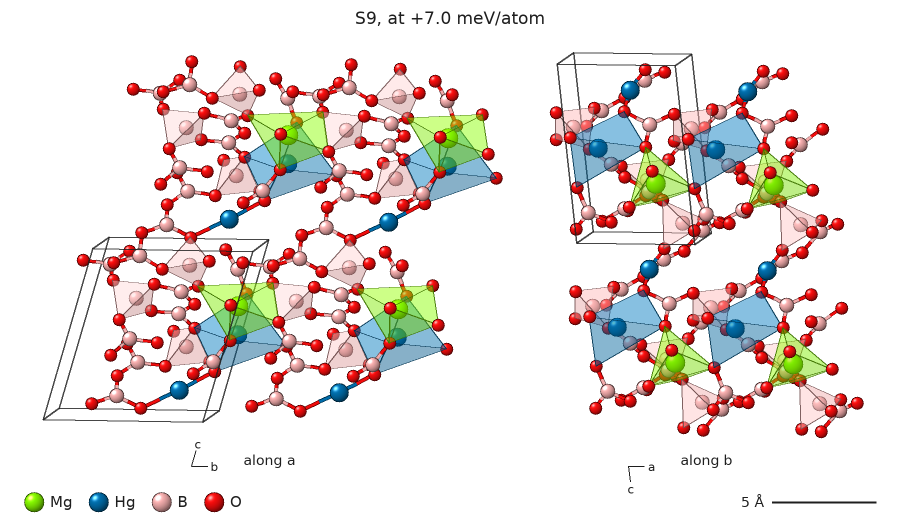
S9, at +7.0 meV/atom, seen along a (left) and along b (right), with its conventional cell outlined. Polyhedra are drawn round Mg, Hg and B where four to nine neighbours enclose it.

S10, with 36 atoms in the cell that was calculated:
P1; a 5.403, b 8.288, c 9.034, α 73.8, β 83.8, γ 79.5
Mg 0.679 0.936 0.693
Hg 0.499 0.776 0.154
Hg 0.124 0.017 0.449
B 0.331 0.092 0.859
B 0.672 0.933 0.348
B 0.566 0.331 0.669
B 0.996 0.682 0.368
B 0.022 0.299 0.982
B 0.138 0.861 0.842
B 0.668 0.402 0.129
B 0.917 0.607 0.930
B 0.884 0.396 0.457
B 0.297 0.606 0.580
B 0.626 0.581 0.741
B 0.255 0.435 0.289
O 0.867 0.841 0.275
O 0.505 0.160 0.755
O 0.030 0.955 0.713
O 0.438 0.957 0.288
O 0.089 0.329 0.370
O 0.432 0.683 0.655
O 0.469 0.360 0.227
O 0.764 0.675 0.795
O 0.152 0.153 0.951
O 0.361 0.913 0.879
O 0.668 0.411 0.769
O 0.198 0.606 0.270
O 0.817 0.566 0.431
O 0.346 0.437 0.593
O 0.086 0.454 0.923
O 0.720 0.566 0.070
O 0.825 0.269 0.091
O 0.052 0.732 0.951
O 0.761 0.284 0.557
O 0.119 0.715 0.490
O 0.704 0.990 0.469
Mg has 5 O at 1.94–2.26 Å; Hg has 4 or 5 O at 2.14–2.56 Å (uncounted ones from 2.58); B has 3 or 4 O at 1.33–1.56 Å.
Volume 10.59 Å³/atom. Energy +7.7 meV/atom.
By those neighbours, no two Mg share an anion; the Hg polyhedra share corners with one another and form isolated groups; the B polyhedra share corners with one another and form a three-dimensional network. All the bonds between cations and anions together form a three-dimensional network.

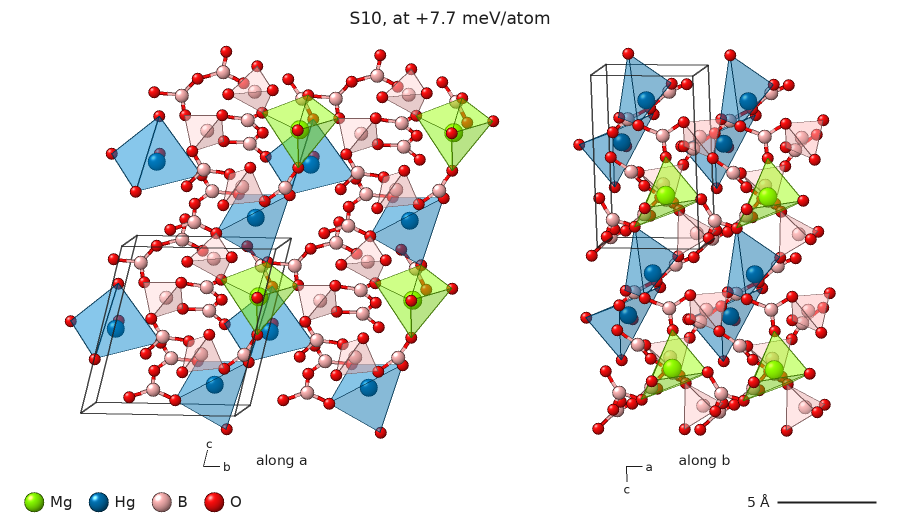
S10, at +7.7 meV/atom, seen along a (left) and along b (right), with its conventional cell outlined. Polyhedra are drawn round Mg, Hg and B where four to nine neighbours enclose it.

S11, with 36 atoms in the cell that was calculated:
P1; a 7.471, b 7.583, c 7.744, α 104.7, β 102.3, γ 118.9
Mg 0.832 0.199 0.479
Hg 0.920 0.609 0.984
Hg 0.487 0.495 0.505
B 0.990 0.663 0.648
B 0.276 0.601 0.816
B 0.770 0.427 0.280
B 0.057 0.390 0.214
B 0.043 0.046 0.212
B 0.405 0.071 0.242
B 0.231 0.258 0.773
B 0.525 0.200 0.704
B 0.401 0.722 0.192
B 0.937 0.958 0.833
B 0.565 0.915 0.753
B 0.762 0.766 0.301
O 0.997 0.214 0.267
O 0.139 0.691 0.809
O 0.970 0.902 0.312
O 0.885 0.416 0.145
O 0.614 0.198 0.250
O 0.947 0.524 0.472
O 0.129 0.354 0.702
O 0.268 0.530 0.240
O 0.418 0.307 0.733
O 0.639 0.852 0.338
O 0.287 0.163 0.272
O 0.158 0.127 0.863
O 0.932 0.903 0.003
O 0.400 0.651 0.006
O 0.868 0.752 0.667
O 0.317 0.861 0.225
O 0.688 0.292 0.643
O 0.782 0.017 0.781
O 0.434 0.694 0.721
O 0.456 0.016 0.740
O 0.671 0.546 0.261
Mg has 6 O at 2.03–2.24 Å; Hg has 4 or 6 O at 2.11–2.56 Å (uncounted ones from 2.56); B has 3 or 4 O at 1.33–1.52 Å.
Volume 9.48 Å³/atom. Energy +8.5 meV/atom.
By those neighbours, no two Mg share an anion; no two Hg share an anion; the B polyhedra share corners with one another and form a three-dimensional network. All the bonds between cations and anions together form a three-dimensional network.

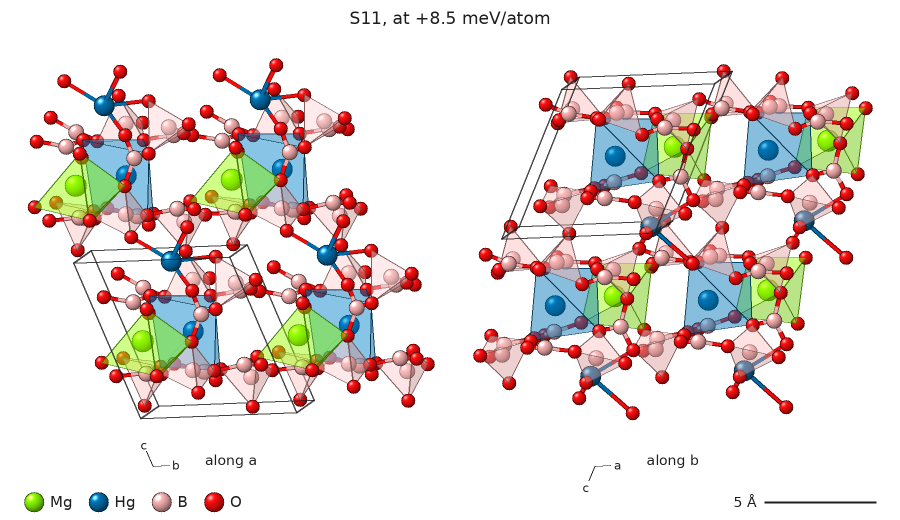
S11, at +8.5 meV/atom, seen along a (left) and along b (right), with its conventional cell outlined. Polyhedra are drawn round Mg, Hg and B where four to nine neighbours enclose it.

S12, with 36 atoms in the cell that was calculated:
P1; a 5.268, b 6.950, c 11.264, α 76.3, β 88.3, γ 73.7
Mg 0.024 0.920 0.651
Hg 0.068 0.244 0.830
Hg 0.618 0.525 0.235
B 0.895 0.917 0.135
B 0.531 0.994 0.720
B 0.199 0.308 0.254
B 0.039 0.642 0.335
B 0.675 0.316 0.617
B 0.214 0.735 0.029
B 0.466 0.178 0.095
B 0.582 0.555 0.919
B 0.035 0.438 0.033
B 0.314 0.613 0.517
B 0.975 0.302 0.440
B 0.568 0.638 0.693
O 0.660 0.139 0.723
O 0.854 0.804 0.244
O 0.440 0.196 0.211
O 0.271 0.016 0.746
O 0.341 0.723 0.603
O 0.130 0.194 0.368
O 0.452 0.590 0.812
O 0.976 0.364 0.160
O 0.148 0.894 0.086
O 0.691 0.054 0.060
O 0.237 0.508 0.271
O 0.762 0.466 0.665
O 0.436 0.406 0.542
O 0.875 0.515 0.404
O 0.026 0.653 0.004
O 0.837 0.423 0.945
O 0.479 0.658 0.008
O 0.283 0.302 0.004
O 0.158 0.722 0.417
O 0.889 0.204 0.547
O 0.690 0.814 0.692
Mg has 5 O at 1.98–2.34 Å; Hg has 3 or 4 O at 2.06–2.46 Å (uncounted ones from 2.56); B has 3 or 4 O at 1.34–1.53 Å.
Volume 10.67 Å³/atom. Energy +8.6 meV/atom.
By those neighbours, no two Mg share an anion; no two Hg share an anion; the B polyhedra share corners with one another and form a three-dimensional network. All the bonds between cations and anions together form a three-dimensional network.

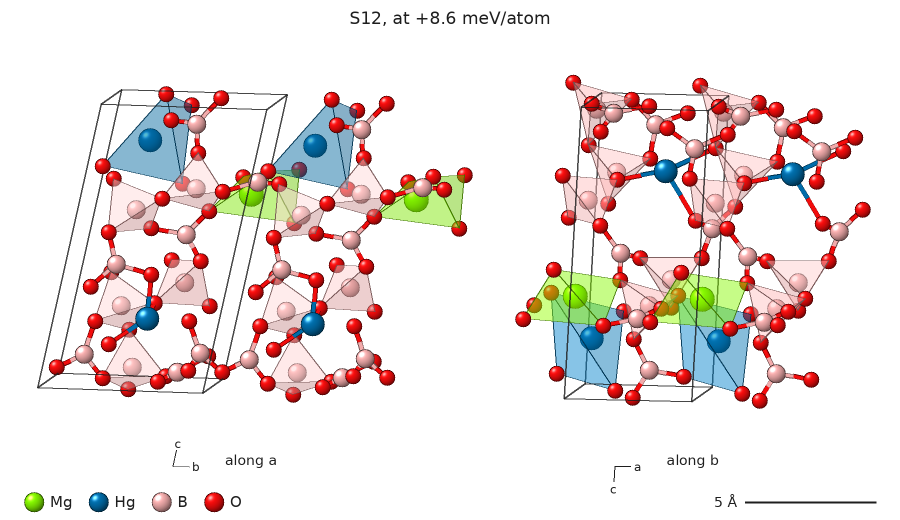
S12, at +8.6 meV/atom, seen along a (left) and along b (right), with its conventional cell outlined. Polyhedra are drawn round Mg, Hg and B where four to nine neighbours enclose it.

S13, with 36 atoms in the cell that was calculated:
P1; a 4.544, b 8.699, c 9.732, α 80.2, β 88.5, γ 86.4
Mg 0.401 0.761 0.142
Hg 0.137 0.130 0.329
Hg 0.825 0.933 0.623
B 0.400 0.112 0.910
B 0.561 0.898 0.340
B 0.647 0.294 0.719
B 0.917 0.663 0.380
B 0.073 0.341 0.998
B 0.183 0.879 0.897
B 0.659 0.432 0.125
B 0.924 0.621 0.953
B 0.919 0.410 0.513
B 0.219 0.609 0.580
B 0.603 0.577 0.760
B 0.237 0.451 0.298
O 0.732 0.781 0.293
O 0.562 0.153 0.793
O 0.102 0.951 0.772
O 0.317 0.940 0.258
O 0.090 0.342 0.391
O 0.415 0.660 0.664
O 0.438 0.383 0.217
O 0.757 0.670 0.829
O 0.237 0.209 0.980
O 0.395 0.951 0.964
O 0.646 0.419 0.787
O 0.161 0.605 0.281
O 0.745 0.537 0.440
O 0.151 0.457 0.595
O 0.128 0.488 0.944
O 0.700 0.585 0.073
O 0.842 0.311 0.094
O 0.095 0.748 0.985
O 0.763 0.286 0.591
O 0.081 0.723 0.484
O 0.613 0.983 0.441
Mg has 6 O at 2.08–2.18 Å; Hg has 2 O at 1.98–2.04 Å; B has 3 or 4 O at 1.32–1.58 Å.
Volume 10.51 Å³/atom. Energy +8.6 meV/atom.
By those neighbours, no two Mg share an anion; no two Hg share an anion; the B polyhedra share corners with one another and form a three-dimensional network. All the bonds between cations and anions together form a three-dimensional network.

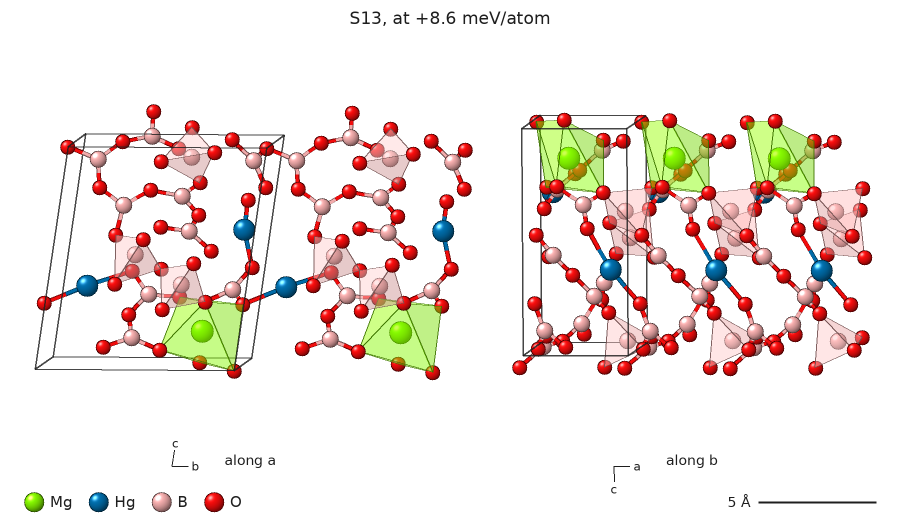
S13, at +8.6 meV/atom, seen along a (left) and along b (right), with its conventional cell outlined. Polyhedra are drawn round Mg and B where four to nine neighbours enclose it.

S14, with 36 atoms in the cell that was calculated:
P1; a 5.050, b 8.443, c 9.165, α 92.7, β 95.8, γ 96.8
Mg 0.243 0.145 0.725
Hg 0.456 0.211 0.134
Hg 0.723 0.964 0.463
B 0.840 0.888 0.798
B 0.222 0.096 0.389
B 0.591 0.660 0.616
B 0.977 0.332 0.382
B 0.029 0.691 0.960
B 0.754 0.147 0.896
B 0.400 0.600 0.095
B 0.062 0.407 0.942
B 0.221 0.604 0.419
B 0.711 0.391 0.581
B 0.377 0.446 0.739
B 0.812 0.565 0.264
O 0.061 0.191 0.311
O 0.755 0.816 0.665
O 0.490 0.103 0.904
O 0.435 0.055 0.318
O 0.032 0.666 0.326
O 0.523 0.333 0.675
O 0.624 0.642 0.188
O 0.175 0.364 0.805
O 0.905 0.823 0.925
O 0.887 0.057 0.798
O 0.426 0.602 0.728
O 0.790 0.403 0.275
O 0.210 0.445 0.434
O 0.766 0.549 0.571
O 0.912 0.541 0.924
O 0.293 0.444 0.059
O 0.276 0.722 0.039
O 0.895 0.269 0.982
O 0.424 0.708 0.490
O 0.829 0.281 0.507
O 0.171 0.042 0.524
Mg has 5 O at 1.99–2.10 Å; Hg has 4 O at 2.11–2.52 Å; B has 3 or 4 O at 1.33–1.49 Å.
Volume 10.70 Å³/atom. Energy +9.3 meV/atom.
By those neighbours, no two Mg share an anion; the Hg polyhedra share corners with one another and form isolated groups; the B polyhedra share corners with one another and form a three-dimensional network. All the bonds between cations and anions together form a three-dimensional network.

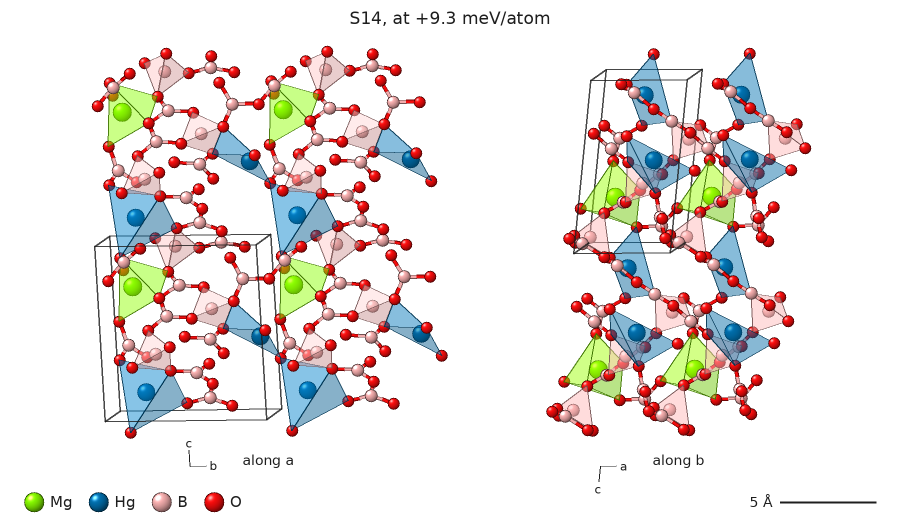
S14, at +9.3 meV/atom, seen along a (left) and along b (right), with its conventional cell outlined. Polyhedra are drawn round Mg, Hg and B where four to nine neighbours enclose it.

S15, with 36 atoms in the cell that was calculated:
P1; a 7.189, b 7.534, c 7.585, α 60.4, β 82.0, γ 69.4
Mg 0.494 0.146 0.707
Hg 0.489 0.855 0.326
Hg 0.505 0.497 0.000
B 0.219 0.274 0.350
B 0.798 0.728 0.655
B 0.787 0.081 0.315
B 0.250 0.916 0.676
B 0.183 0.928 0.006
B 0.839 0.405 0.323
B 0.733 0.763 0.977
B 0.294 0.565 0.349
B 0.185 0.586 0.682
B 0.796 0.063 0.982
B 0.711 0.434 0.640
B 0.248 0.250 0.008
O 0.275 0.989 0.803
O 0.276 0.035 0.473
O 0.205 0.065 0.083
O 0.763 0.883 0.437
O 0.819 0.195 0.391
O 0.027 0.391 0.370
O 0.710 0.849 0.770
O 0.247 0.656 0.472
O 0.315 0.696 0.146
O 0.234 0.718 0.754
O 0.778 0.549 0.103
O 0.661 0.925 0.035
O 0.990 0.925 0.005
O 0.692 0.508 0.435
O 0.272 0.319 0.138
O 0.313 0.352 0.812
O 0.358 0.342 0.421
O 0.728 0.225 0.767
O 0.668 0.587 0.703
O 0.990 0.587 0.717
O 0.747 0.170 0.107
Mg has 6 O at 2.06–2.40 Å; Hg has 6 O at 2.24–2.48 Å; B has 3 or 4 O at 1.34–1.54 Å.
Volume 9.28 Å³/atom. Energy +9.6 meV/atom.
By those neighbours, no two Mg share an anion; no two Hg share an anion; the B polyhedra share corners with one another and form sheets. All the bonds between cations and anions together form a three-dimensional network.

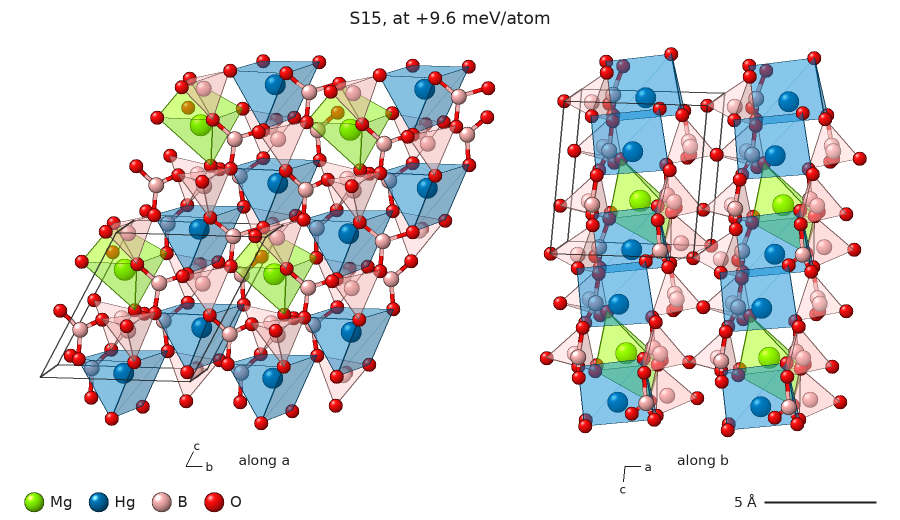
S15, at +9.6 meV/atom, seen along a (left) and along b (right), with its conventional cell outlined. Polyhedra are drawn round Mg, Hg and B where four to nine neighbours enclose it.

S16, with 36 atoms in the cell that was calculated:
P1; a 7.545, b 7.562, c 7.634, α 60.4, β 65.6, γ 79.2
Mg 0.021 0.673 0.346
Hg 0.523 0.347 0.826
Hg 0.506 0.005 0.514
B 0.652 0.669 0.341
B 0.821 0.338 0.375
B 0.283 0.638 0.576
B 0.187 0.325 0.623
B 0.183 0.995 0.969
B 0.267 0.658 0.922
B 0.780 0.025 0.735
B 0.767 0.680 0.754
B 0.190 0.307 0.281
B 0.817 0.012 0.061
B 0.741 0.354 0.082
B 0.272 0.990 0.256
O 0.229 0.124 0.736
O 0.818 0.560 0.298
O 0.300 0.061 0.043
O 0.160 0.459 0.704
O 0.289 0.731 0.709
O 0.479 0.567 0.486
O 0.735 0.226 0.619
O 0.177 0.397 0.421
O 0.740 0.891 0.682
O 0.008 0.269 0.298
O 0.236 0.780 0.014
O 0.849 0.964 0.889
O 0.984 0.974 0.118
O 0.304 0.458 0.042
O 0.652 0.878 0.253
O 0.305 0.121 0.318
O 0.788 0.614 0.616
O 0.754 0.228 0.999
O 0.697 0.279 0.301
O 0.746 0.562 0.967
O 0.214 0.791 0.403
Mg has 6 O at 1.98–2.18 Å; Hg has 6 O at 2.16–2.52 Å; B has 3 or 4 O at 1.32–1.54 Å.
Volume 9.58 Å³/atom. Energy +10.1 meV/atom.
By those neighbours, no two Mg share an anion; no two Hg share an anion; the B polyhedra share corners with one another and form a three-dimensional network. All the bonds between cations and anions together form a three-dimensional network.

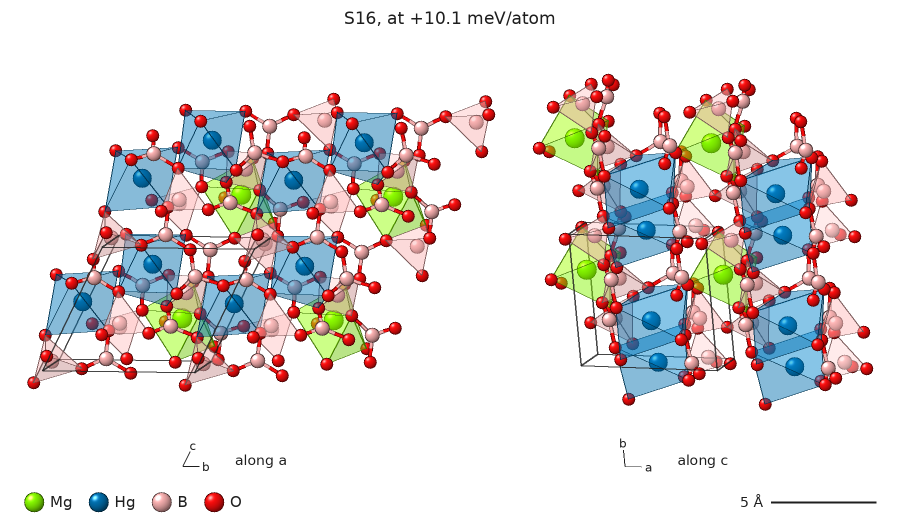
S16, at +10.1 meV/atom, seen along a (left) and along c (right), with its conventional cell outlined. Polyhedra are drawn round Mg, Hg and B where four to nine neighbours enclose it.

S17, with 36 atoms in the cell that was calculated:
P1; a 7.233, b 7.540, c 7.572, α 60.7, β 82.0, γ 68.9
Mg 0.018 0.008 0.956
Hg 0.984 0.684 0.650
Hg 0.014 0.314 0.329
B 0.324 0.236 0.654
B 0.687 0.432 0.997
B 0.784 0.402 0.678
B 0.226 0.253 0.985
B 0.303 0.565 0.979
B 0.670 0.761 0.330
B 0.768 0.742 0.010
B 0.213 0.595 0.315
B 0.290 0.886 0.313
B 0.711 0.106 0.674
B 0.717 0.090 0.335
B 0.270 0.910 0.653
O 0.193 0.466 0.518
O 0.182 0.470 0.919
O 0.234 0.170 0.859
O 0.516 0.237 0.659
O 0.843 0.245 0.616
O 0.823 0.319 0.882
O 0.740 0.287 0.214
O 0.221 0.805 0.854
O 0.151 0.818 0.244
O 0.263 0.505 0.192
O 0.496 0.475 0.938
O 0.735 0.630 0.932
O 0.816 0.660 0.213
O 0.733 0.617 0.549
O 0.224 0.126 0.190
O 0.302 0.100 0.575
O 0.246 0.838 0.526
O 0.482 0.776 0.283
O 0.691 0.971 0.262
O 0.757 0.003 0.543
O 0.793 0.938 0.883
Mg has 5 O at 2.06–2.15 Å; Hg has 6 O at 2.18–2.57 Å; B has 3 or 4 O at 1.34–1.54 Å.
Volume 9.33 Å³/atom. Energy +10.7 meV/atom.
By those neighbours, no two Mg share an anion; no two Hg share an anion; the B polyhedra share corners with one another and form sheets. All the bonds between cations and anions together form a three-dimensional network.

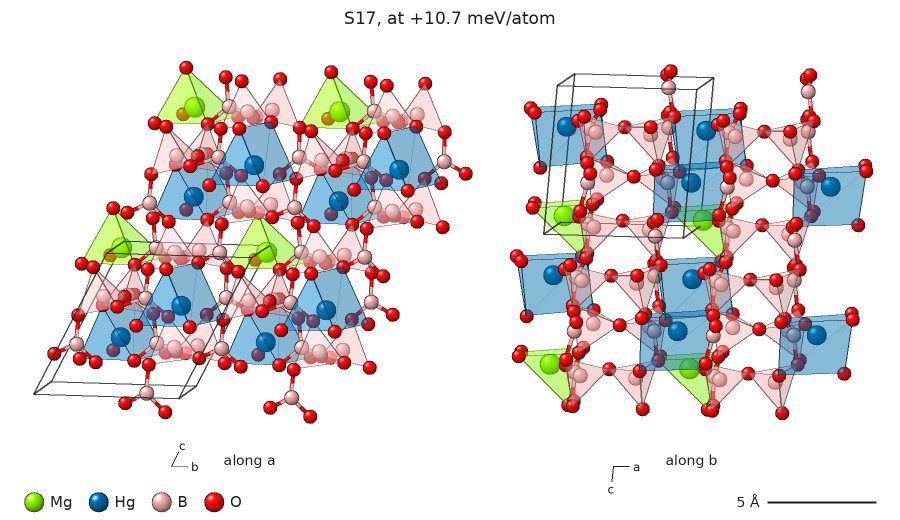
S17, at +10.7 meV/atom, seen along a (left) and along b (right), with its conventional cell outlined. Polyhedra are drawn round Mg, Hg and B where four to nine neighbours enclose it.

S18, with 36 atoms in the cell that was calculated:
P1; a 5.003, b 8.345, c 9.372, α 77.6, β 85.2, γ 83.6
Mg 0.389 0.743 0.105
Hg 0.133 0.062 0.310
Hg 0.773 0.958 0.616
B 0.354 0.107 0.878
B 0.670 0.897 0.303
B 0.521 0.334 0.666
B 0.007 0.660 0.368
B 0.087 0.313 0.000
B 0.106 0.880 0.885
B 0.680 0.396 0.130
B 0.916 0.604 0.941
B 0.870 0.381 0.462
B 0.291 0.610 0.575
B 0.622 0.579 0.747
B 0.265 0.415 0.295
O 0.887 0.798 0.263
O 0.424 0.176 0.742
O 0.945 0.983 0.795
O 0.439 0.904 0.234
O 0.084 0.311 0.376
O 0.441 0.683 0.656
O 0.471 0.338 0.224
O 0.770 0.665 0.815
O 0.271 0.183 0.992
O 0.346 0.933 0.920
O 0.648 0.414 0.763
O 0.228 0.580 0.277
O 0.813 0.546 0.429
O 0.308 0.444 0.588
O 0.109 0.466 0.930
O 0.698 0.559 0.069
O 0.876 0.275 0.105
O 0.070 0.729 0.974
O 0.727 0.278 0.558
O 0.127 0.717 0.481
O 0.692 0.003 0.397
Mg has 5 O at 2.04–2.12 Å; Hg has 2 or 3 O at 2.01–2.35 Å; B has 3 or 4 O at 1.32–1.56 Å.
Volume 10.53 Å³/atom. Energy +11.3 meV/atom.
By those neighbours, no two Mg share an anion; the Hg polyhedra share corners with one another and form isolated groups; the B polyhedra share corners with one another and form a three-dimensional network. All the bonds between cations and anions together form a three-dimensional network.

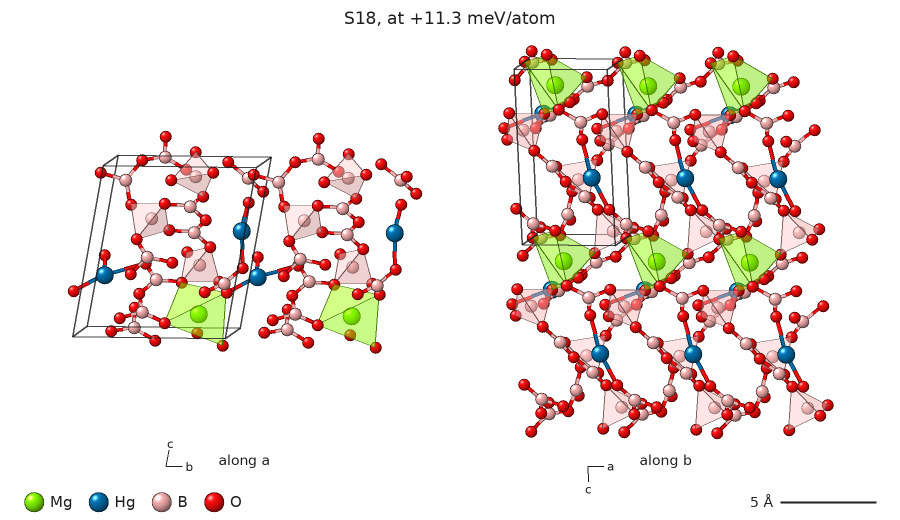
S18, at +11.3 meV/atom, seen along a (left) and along b (right), with its conventional cell outlined. Polyhedra are drawn round Mg and B where four to nine neighbours enclose it.

S19, with 36 atoms in the cell that was calculated:
P1; a 7.524, b 7.566, c 7.626, α 102.2, β 103.0, γ 119.1
Mg 0.982 0.637 0.992
Hg 0.832 0.174 0.521
Hg 0.476 0.490 0.492
B 0.992 0.658 0.645
B 0.300 0.621 0.816
B 0.776 0.429 0.279
B 0.043 0.379 0.181
B 0.036 0.037 0.202
B 0.404 0.072 0.239
B 0.262 0.270 0.799
B 0.574 0.243 0.762
B 0.400 0.722 0.175
B 0.947 0.944 0.834
B 0.581 0.920 0.751
B 0.753 0.758 0.299
O 0.984 0.199 0.227
O 0.150 0.695 0.806
O 0.959 0.904 0.316
O 0.890 0.437 0.143
O 0.613 0.200 0.251
O 0.948 0.523 0.471
O 0.169 0.378 0.737
O 0.245 0.507 0.180
O 0.461 0.340 0.782
O 0.448 0.706 0.008
O 0.289 0.161 0.283
O 0.167 0.109 0.860
O 0.950 0.886 0.004
O 0.305 0.854 0.205
O 0.869 0.746 0.664
O 0.616 0.825 0.342
O 0.765 0.364 0.743
O 0.797 0.014 0.788
O 0.435 0.696 0.695
O 0.484 0.032 0.750
O 0.667 0.541 0.260
Mg has 5 O at 1.99–2.12 Å; Hg has 4 or 6 O at 2.15–2.58 Å; B has 3 or 4 O at 1.32–1.54 Å.
Volume 9.52 Å³/atom. Energy +11.5 meV/atom.
By those neighbours, no two Mg share an anion; no two Hg share an anion; the B polyhedra share corners with one another and form a three-dimensional network. All the bonds between cations and anions together form a three-dimensional network.

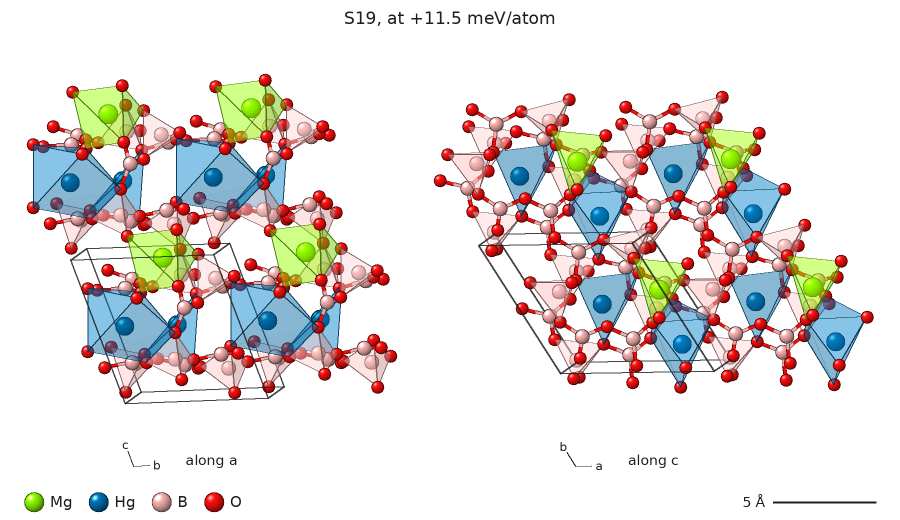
S19, at +11.5 meV/atom, seen along a (left) and along c (right), with its conventional cell outlined. Polyhedra are drawn round Mg, Hg and B where four to nine neighbours enclose it.

S20, with 36 atoms in the cell that was calculated:
P1; a 5.071, b 8.314, c 9.253, α 95.3, β 97.0, γ 96.8
Mg 0.246 0.156 0.715
Hg 0.453 0.100 0.112
Hg 0.730 0.944 0.459
B 0.875 0.909 0.806
B 0.213 0.088 0.383
B 0.622 0.662 0.628
B 0.973 0.326 0.382
B 0.075 0.725 0.969
B 0.768 0.172 0.890
B 0.420 0.617 0.109
B 0.085 0.434 0.942
B 0.241 0.599 0.428
B 0.724 0.386 0.585
B 0.402 0.454 0.745
B 0.828 0.563 0.273
O 0.049 0.179 0.306
O 0.790 0.820 0.678
O 0.507 0.103 0.897
O 0.424 0.037 0.316
O 0.057 0.664 0.337
O 0.540 0.334 0.679
O 0.648 0.653 0.205
O 0.199 0.377 0.808
O 0.966 0.866 0.938
O 0.905 0.079 0.796
O 0.457 0.612 0.737
O 0.792 0.401 0.282
O 0.216 0.438 0.443
O 0.789 0.546 0.581
O 0.955 0.577 0.916
O 0.301 0.464 0.063
O 0.313 0.752 0.060
O 0.881 0.308 0.969
O 0.453 0.706 0.500
O 0.830 0.272 0.506
O 0.172 0.036 0.516
Mg has 5 O at 1.98–2.12 Å; Hg has 2 or 4 O at 2.02–2.38 Å; B has 3 or 4 O at 1.31–1.51 Å.
Volume 10.62 Å³/atom. Energy +11.6 meV/atom.
By those neighbours, no two Mg share an anion; the Hg polyhedra share corners with one another and form isolated groups; the B polyhedra share corners with one another and form a three-dimensional network. All the bonds between cations and anions together form a three-dimensional network.

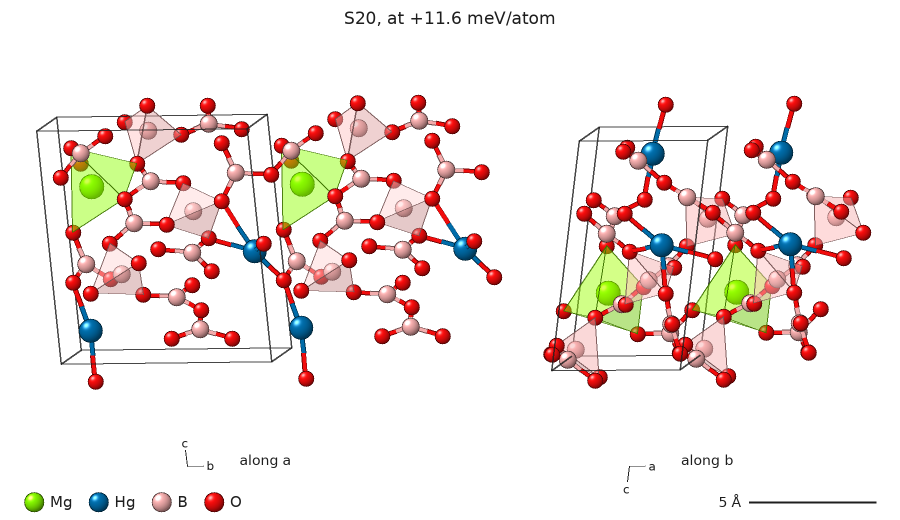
S20, at +11.6 meV/atom, seen along a (left) and along b (right), with its conventional cell outlined. Polyhedra are drawn round Mg and B where four to nine neighbours enclose it.

S21, with 36 atoms in the cell that was calculated:
P1; a 7.185, b 7.568, c 7.570, α 60.4, β 69.6, γ 80.1
Mg 0.504 0.332 0.832
Hg 0.496 0.674 0.170
Hg 0.502 0.997 0.503
B 0.199 0.656 0.606
B 0.810 0.335 0.391
B 0.749 0.676 0.413
B 0.272 0.327 0.590
B 0.189 0.000 0.937
B 0.809 0.668 0.721
B 0.736 0.014 0.746
B 0.260 0.659 0.927
B 0.195 0.320 0.273
B 0.801 0.011 0.051
B 0.729 0.348 0.083
B 0.254 0.001 0.255
O 0.288 0.202 0.793
O 0.331 0.526 0.507
O 0.210 0.924 0.148
O 0.789 0.553 0.323
O 0.682 0.608 0.634
O 0.005 0.618 0.637
O 0.720 0.221 0.627
O 0.257 0.533 0.134
O 0.312 0.859 0.847
O 0.239 0.252 0.476
O 0.775 0.888 0.660
O 0.672 0.951 0.966
O 0.996 0.995 0.938
O 0.730 0.554 0.955
O 0.266 0.869 0.459
O 0.325 0.198 0.164
O 0.254 0.580 0.804
O 0.736 0.225 0.999
O 0.679 0.285 0.299
O 0.001 0.275 0.309
O 0.741 0.884 0.285
Mg has 6 O at 2.15–2.35 Å; Hg has 6 O at 2.16–2.57 Å; B has 3 or 4 O at 1.34–1.54 Å.
Volume 9.31 Å³/atom. Energy +11.9 meV/atom.

S22, with 36 atoms in the cell that was calculated:
P1; a 5.346, b 8.471, c 9.195, α 69.9, β 84.1, γ 80.9
Mg 0.160 0.899 0.490
Hg 0.472 0.779 0.163
Hg 0.584 0.991 0.640
B 0.315 0.124 0.898
B 0.696 0.910 0.343
B 0.585 0.314 0.686
B 0.980 0.650 0.351
B 0.041 0.357 0.988
B 0.104 0.903 0.845
B 0.654 0.417 0.122
B 0.854 0.652 0.916
B 0.890 0.363 0.462
B 0.297 0.568 0.567
B 0.614 0.584 0.724
B 0.251 0.415 0.289
O 0.857 0.816 0.263
O 0.519 0.146 0.795
O 0.174 0.940 0.692
O 0.442 0.928 0.321
O 0.101 0.301 0.386
O 0.429 0.665 0.618
O 0.468 0.350 0.228
O 0.712 0.691 0.777
O 0.234 0.241 0.965
O 0.216 0.972 0.939
O 0.681 0.414 0.763
O 0.183 0.587 0.254
O 0.799 0.531 0.411
O 0.356 0.401 0.602
O 0.066 0.523 0.922
O 0.665 0.589 0.054
O 0.839 0.302 0.088
O 0.923 0.805 0.924
O 0.779 0.256 0.586
O 0.105 0.670 0.479
O 0.799 0.970 0.440
Mg has 5 O at 1.98–2.28 Å; Hg has 5 O at 2.11–2.51 Å; B has 3 or 4 O at 1.33–1.54 Å.
Volume 10.71 Å³/atom. Energy +12.1 meV/atom.

S23, with 36 atoms in the cell that was calculated:
P1; a 5.198, b 8.157, c 9.303, α 77.9, β 83.9, γ 82.7
Mg 0.388 0.746 0.089
Hg 0.170 0.050 0.318
Hg 0.758 0.958 0.608
B 0.357 0.103 0.868
B 0.664 0.899 0.301
B 0.534 0.336 0.660
B 0.029 0.677 0.369
B 0.079 0.308 0.997
B 0.115 0.879 0.866
B 0.683 0.395 0.128
B 0.911 0.607 0.937
B 0.880 0.393 0.455
B 0.304 0.616 0.578
B 0.621 0.582 0.748
B 0.268 0.422 0.288
O 0.924 0.835 0.276
O 0.447 0.174 0.734
O 0.984 0.981 0.763
O 0.483 0.897 0.208
O 0.088 0.318 0.367
O 0.437 0.687 0.665
O 0.472 0.339 0.219
O 0.768 0.669 0.812
O 0.260 0.176 0.985
O 0.349 0.927 0.902
O 0.651 0.414 0.760
O 0.231 0.591 0.270
O 0.835 0.564 0.428
O 0.326 0.448 0.584
O 0.098 0.464 0.924
O 0.700 0.560 0.067
O 0.876 0.270 0.106
O 0.059 0.735 0.967
O 0.736 0.287 0.546
O 0.151 0.727 0.483
O 0.585 0.980 0.417
Mg has 5 O at 1.96–2.17 Å; Hg has 2 or 4 O at 2.01–2.41 Å; B has 3 or 4 O at 1.31–1.56 Å.
Volume 10.59 Å³/atom. Energy +12.1 meV/atom.

S24, with 36 atoms in the cell that was calculated:
P1; a 6.086, b 7.867, c 9.641, α 113.4, β 97.2, γ 99.0
Mg 0.103 0.552 0.514
Hg 0.692 0.033 0.894
Hg 0.516 0.390 0.380
B 0.243 0.978 0.108
B 0.792 0.750 0.657
B 0.568 0.007 0.301
B 0.092 0.962 0.617
B 0.011 0.657 0.003
B 0.031 0.244 0.179
B 0.646 0.475 0.854
B 0.793 0.454 0.094
B 0.927 0.151 0.496
B 0.355 0.842 0.431
B 0.604 0.695 0.269
B 0.285 0.287 0.675
O 0.993 0.889 0.717
O 0.454 0.080 0.195
O 0.150 0.375 0.315
O 0.595 0.789 0.704
O 0.111 0.311 0.578
O 0.468 0.699 0.374
O 0.473 0.433 0.732
O 0.691 0.537 0.224
O 0.205 0.789 0.026
O 0.067 0.066 0.099
O 0.634 0.833 0.219
O 0.267 0.135 0.706
O 0.915 0.994 0.520
O 0.404 0.996 0.401
O 0.001 0.575 0.101
O 0.630 0.387 0.949
O 0.838 0.610 0.877
O 0.844 0.271 0.095
O 0.766 0.165 0.392
O 0.199 0.811 0.515
O 0.801 0.576 0.549
Mg has 4 O at 1.93–2.21 Å; Hg has 2 or 5 O at 1.99–2.51 Å (uncounted ones from 2.54); B has 3 or 4 O at 1.33–1.52 Å.
Volume 11.38 Å³/atom. Energy +12.2 meV/atom.

The lowest state's formation energy from the elements is -2.421 eV per atom. It lies at +55.5 meV/atom against the lowest mixture of the competing phases that were tried. At 0 K in this potential, MgHg2B12O21 is unstable against decomposition into HgB4O7 and MgB4O7. In this potential, at 100, 200, 300, 450, 600 and 750 K MgHg2B12O21 is unstable, and would split into HgB4O7 and MgB4O7; at 900 K it is unstable, and would split into B2O3, MgB4O7, Hg gas and O2 gas.
